# Inelastic neutron scattering: Co3Mo5F26, polymorph F1

The nominal charges in Co3Mo5F26 are Co +2, Mo +4 and F -1.

The phonons here are calculated in the learned interatomic potential that was used for the structure search.

A neutron that creates a phonon loses that phonon's energy, so the scattering at each momentum transfer Q maps the spectrum. For one mode of angular frequency ω and eigenvector e, the strength is |Σ b·exp(−Q·U·Q/2)·(Q·e)/√m|²·(n + 1)·ħ/(2ω). Σ runs over the primitive cell's N atoms, b is the natural element's coherent scattering length in pymatgen's table, U the atom's mean square displacement, m its mass and n the mode's occupation. The dynamical matrix is taken at Q with the atoms' positions in its phases, so e already holds the phase factor through which the atoms interfere. S(Q, E) is the sum of the strengths in an energy bin, averaged over the directions of Q, and divided by N and by the bin's width. Modes under 0.1 THz are left out.

Polymorph F1's values are those of ordering F1-1 (P-1, 34 atoms) alone. It stands for 100% of the weight at 300 K, which is its own and that of any other orderings that weren't calculated and are assigned to it. It is periodic, so disorder among the sites isn't included.

## Polymorph F1

The phonons are the learned potential's, from a supercell of 2890 atoms. In each of 40 shells of Q, 0.25 1/Å thick, 100 vectors were drawn at random. The table gives S(Q, E) in thousandths of fm² per meV and atom, averaged over ranges of Q in 1/Å. Empty rows are skipped. Below the optical modes the scattering comes from few of the vectors, and is the least sure. Warming fills the low modes, but its thermal factor also weakens every one-phonon line, so the warm spectrum can lie under the cold one at high energies.

| Energy (meV) | 20 K, Q 0 to 2 | 20 K, Q 2 to 4 | 20 K, Q 4 to 6 | 20 K, Q 6 to 8 | 20 K, Q 8 to 10 | 300 K, Q 2 to 10 |
| --- | --- | --- | --- | --- | --- | --- |
| 0.0 to 2.4 | 0.3 | 6.8 | 27.1 | 18.9 | 33.7 | 137.9 |
| 2.4 to 4.7 | 1.0 | 8.9 | 33.6 | 69.5 | 99.1 | 202.4 |
| 4.7 to 7.1 | 2.0 | 22.5 | 65.0 | 125.4 | 172.3 | 252.4 |
| 7.1 to 9.5 | 2.4 | 33.7 | 80.3 | 148.6 | 191.5 | 236.0 |
| 9.5 to 11.8 | 2.4 | 40.7 | 92.9 | 181.3 | 240.7 | 224.9 |
| 11.8 to 14.2 | 2.6 | 40.4 | 101.8 | 185.2 | 231.3 | 186.1 |
| 14.2 to 16.5 | 2.4 | 39.2 | 95.1 | 165.6 | 224.5 | 155.4 |
| 16.5 to 18.9 | 2.3 | 29.1 | 68.8 | 130.9 | 180.4 | 107.3 |
| 18.9 to 21.3 | 3.3 | 31.6 | 77.4 | 140.9 | 193.7 | 108.7 |
| 21.3 to 23.6 | 4.1 | 27.9 | 68.8 | 125.0 | 180.3 | 90.6 |
| 23.6 to 26.0 | 3.9 | 26.9 | 62.1 | 105.5 | 155.5 | 74.8 |
| 26.0 to 28.4 | 3.4 | 19.7 | 45.5 | 85.3 | 113.5 | 54.2 |
| 28.4 to 30.7 | 4.3 | 22.6 | 51.3 | 93.9 | 134.3 | 59.6 |
| 30.7 to 33.1 | 1.8 | 11.1 | 26.4 | 45.3 | 64.9 | 28.9 |
| 33.1 to 35.5 | 2.2 | 11.4 | 29.1 | 55.2 | 72.8 | 31.6 |
| 35.5 to 37.8 | 2.0 | 10.3 | 25.0 | 44.8 | 66.0 | 26.7 |
| 37.8 to 40.2 | 1.8 | 9.3 | 24.6 | 41.4 | 62.4 | 25.3 |
| 40.2 to 42.5 | 0.8 | 5.1 | 13.1 | 22.3 | 31.8 | 13.5 |
| 42.5 to 44.9 | 0.3 | 2.0 | 5.4 | 10.3 | 16.1 | 6.0 |
| 44.9 to 47.3 | 0.2 | 1.4 | 3.8 | 6.5 | 10.3 | 3.9 |
| 47.3 to 49.6 | 0.4 | 3.6 | 9.8 | 17.3 | 23.7 | 9.7 |
| 52.0 to 54.4 | 0.5 | 2.4 | 6.7 | 10.9 | 16.1 | 6.1 |
| 59.1 to 61.5 | 0.3 | 2.3 | 6.6 | 10.5 | 15.8 | 6.0 |
| 61.5 to 63.8 | 0.9 | 5.5 | 15.7 | 26.5 | 41.2 | 15.1 |
| 63.8 to 66.2 | 1.0 | 6.8 | 19.6 | 29.2 | 48.2 | 17.8 |
| 66.2 to 68.6 | 0.7 | 4.5 | 11.8 | 19.8 | 32.9 | 11.7 |
| 68.6 to 70.9 | 0.8 | 5.5 | 14.2 | 24.8 | 39.2 | 14.0 |
| 70.9 to 73.3 | 1.1 | 4.9 | 13.8 | 23.4 | 36.2 | 12.9 |
| 73.3 to 75.6 | 0.8 | 3.1 | 8.4 | 14.3 | 20.9 | 7.6 |
| 75.6 to 78.0 | 0.1 | 0.6 | 1.2 | 2.2 | 2.8 | 1.1 |
| 78.0 to 80.4 | 0.5 | 2.2 | 6.5 | 9.9 | 16.5 | 5.6 |
| 80.4 to 82.7 | 0.5 | 1.4 | 4.5 | 8.1 | 11.8 | 4.1 |
| 82.7 to 85.1 | 0.6 | 2.6 | 6.9 | 11.3 | 16.2 | 5.3 |
| 85.1 to 87.5 | 0.1 | 0.6 | 1.4 | 2.7 | 4.5 | 1.2 |
| 87.5 to 89.8 | 0.2 | 0.9 | 2.4 | 3.5 | 5.2 | 1.6 |
| 89.8 to 92.2 | 0.2 | 1.1 | 3.2 | 5.1 | 8.2 | 2.4 |

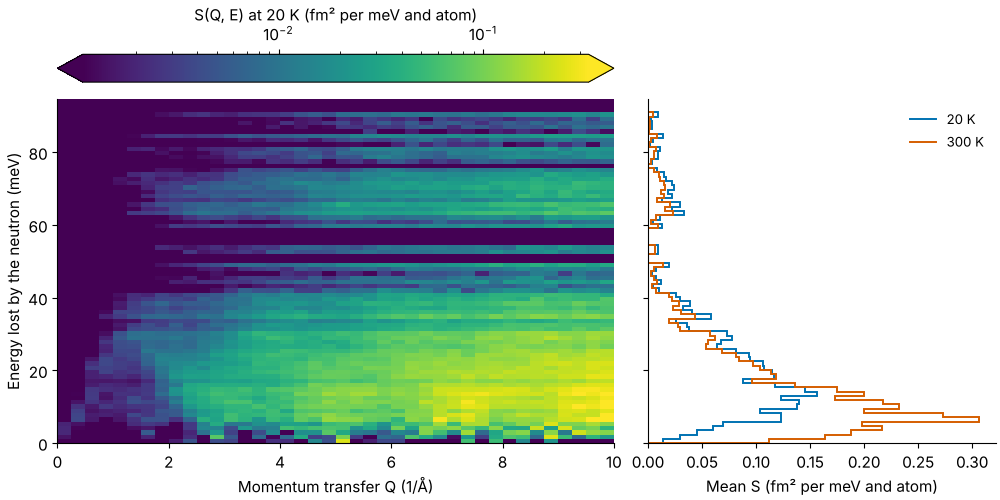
The coherent one-phonon scattering by a powder of F1 at 20 K (left, on a logarithmic scale), and its mean over Q from 2 to 10 1/Å at two temperatures (right). The speckle comes from sampling 100 vectors in each shell of Q.

These are the peaks of the mean spectrum at 20 K. A peak is a bin, 1.18 meV wide, that stands over three combined standard errors above the dip between it and any higher one. The search starts after the first bin that lies wholly above 0.1 THz, and at most the ten highest are listed.

| Energy (meV) | THz | S (fm² per meV and atom) | Standard error of S over ten batches of directions |
| --- | --- | --- | --- |
| 7.7 | 1.86 | 0.1235 | ±0.0041 |
| 11.2 | 2.71 | 0.1397 | ±0.0042 |
| 13.6 | 3.29 | 0.1566 | ±0.0026 |
| 18.3 | 4.43 | 0.1163 | ±0.0025 |
| 29.0 | 7.00 | 0.0778 | ±0.0017 |
| 34.9 | 8.43 | 0.0584 | ±0.0015 |
| 38.4 | 9.29 | 0.0391 | ±0.0009 |
| 63.2 | 15.29 | 0.0334 | ±0.0005 |
| 65.6 | 15.86 | 0.0296 | ±0.0009 |
| 70.3 | 17.00 | 0.0237 | ±0.0005 |

## Limits

As a test, six supercells were drawn from the harmonic phonons' own distribution of displacements, with zero-point motion. This is the rms force that the harmonic constants miss in them, as a share of the whole, at the first of 100, 300 and 600 K where it passes 40%. The test's supercell is smaller than the phonons', and has harmonic constants of its own. A large share need not shift an element's mean frequency much.

| T (K) | All atoms of F1 | F | Co | Mo |
| --- | --- | --- | --- | --- |
| 600 | 38% | 41% | 42% | 34% |

The bars cover the sampling alone. Incoherent scattering, absorption, scattering by several phonons and the modes' widths are left out, as is which Q and E an instrument can reach. For Co in F1 42% of the rms force isn't harmonic at 600 K, so that element's motion is rough from there. No separate long-range electric term is added to the phonons, so the splitting of longitudinal from transverse optical modes is missing at Γ and rough near it. The potential has no spins, and magnetic scattering is left out.
